# Absorption with the atoms in motion: Na3Hg2HN6O19, polymorph F1

The nominal charges in Na3Hg2HN6O19 are Na +1, Hg +2, H +1, N +5 and O -2.

## Absorption with the atoms in motion, of Na3Hg2HN6O19 in polymorph F1

Structure: F1-1 (P21), 62 atoms, which stands for 98% of the polymorph's weight at 300 K; these results are for that ordering alone

Displacing a supercell's atoms lets light drive transitions that the static crystal forbids, by momentum or by symmetry, and it shifts and smears the allowed ones. So the independent-particle spectrum of the main supercell of 124 atoms, from the calculation of the gap against temperature, is compared at rest and as displaced for 300 K. Each is VASP's, in r²SCAN+rVV10 at the held density, on a 2×2×2 mesh of 4 distinct wave vectors, with Gaussians of 0.1 eV. It is used up to 7.04 eV, within which the empty bands cover every transition. The density comes from one wave vector and the mesh need not have the crystal's symmetry, so directions that should be alike can differ a little.

### At rest

The least gap on the mesh is 3.0358 eV. VASP printed these diagonal components:

```
  frequency dependent IMAGINARY DIELECTRIC FUNCTION (independent particle, no local field effects) density-density
     E(ev)      X         Y         Z
    2.000000    0.000000    0.000000    0.000000
    2.100000    0.000000    0.000000    0.000000
    2.200000    0.000000    0.000000    0.000000
    2.300000    0.000000    0.000000    0.000000
    2.400000    0.000000    0.000000    0.000000
    2.500000    0.000000    0.000000    0.000000
    2.600000    0.000000    0.000000    0.000000
    2.700000    0.000000    0.000000    0.000000
    2.800000    0.000048    0.000018    0.000021
    2.900000    0.003440    0.001314    0.001853
    3.000000    0.039701    0.015608    0.029110
    3.100000    0.089408    0.037997    0.091418
    3.200000    0.057710    0.025990    0.068826
    3.300000    0.107029    0.033626    0.088744
    3.400000    0.263763    0.096441    0.196848
    3.500000    0.257924    0.159252    0.267009
    3.600000    0.193269    0.179955    0.393940
    3.700000    0.156479    0.110037    0.476724
    3.800000    0.276504    0.152733    0.648677
    3.900000    0.353047    0.172413    0.675582
    4.000000    0.393917    0.279697    0.645534
    4.100000    0.569250    0.510119    1.240249
    4.200000    0.611297    0.634621    1.160897
    4.300000    0.631639    0.879086    0.619822
    4.400000    0.609643    0.925618    0.599663
    4.500000    0.587322    0.948127    0.615240
    4.600000    0.810271    0.965653    0.803547
    4.700000    1.177424    0.844798    1.042656
    4.800000    1.740219    1.215493    1.323672
    4.900000    1.935320    1.950438    1.665758
    5.000000    2.478947    2.505758    2.143320
    5.100000    2.717617    3.265813    2.765950
    5.200000    3.014194    4.080941    3.348223
    5.300000    3.747630    4.228330    4.952143
    5.400000    3.889742    4.703654    6.017572
    5.500000    3.590535    5.707487    7.030755
    5.600000    4.963253    6.250081    8.553678
    5.700000    5.951780    7.357964    7.944547
    5.800000    5.228357    8.360081    6.936613
    5.900000    4.873822    6.873767    6.528346
    6.000000    4.219377    5.051048    5.640907
    6.100000    2.792361    3.625621    5.014136
    6.200000    2.010066    2.756721    3.784879
    6.300000    1.763577    2.368610    2.741995
    6.400000    1.648098    2.042264    2.330275
    6.500000    1.533772    1.876218    2.073647
    6.600000    1.384382    1.711357    1.472454
    6.700000    1.257437    1.324111    1.120358
    6.800000    1.060234    0.967521    0.867501
    6.900000    0.891926    0.742376    0.675105
    7.000000    0.503551    0.620743    0.512799
```

### At 300 K, pattern 1, forward

The least gap on the mesh is 2.2464 eV. VASP printed these diagonal components:

```
  frequency dependent IMAGINARY DIELECTRIC FUNCTION (independent particle, no local field effects) density-density
     E(ev)      X         Y         Z
    2.000000    0.000010    0.000007    0.000006
    2.100000    0.000538    0.000398    0.000403
    2.200000    0.004400    0.002995    0.004741
    2.300000    0.007023    0.003828    0.012678
    2.400000    0.018996    0.009630    0.024083
    2.500000    0.097921    0.051329    0.086992
    2.600000    0.113127    0.062379    0.078061
    2.700000    0.070423    0.057734    0.076651
    2.800000    0.097228    0.125979    0.137104
    2.900000    0.130151    0.165416    0.153420
    3.000000    0.204916    0.135732    0.156148
    3.100000    0.333300    0.136999    0.233998
    3.200000    0.383222    0.149473    0.272175
    3.300000    0.447998    0.240419    0.346228
    3.400000    0.335653    0.278313    0.507603
    3.500000    0.257243    0.357352    0.555476
    3.600000    0.292665    0.467588    0.620431
    3.700000    0.420879    0.504020    0.819263
    3.800000    0.627787    0.614969    0.953318
    3.900000    0.761220    0.780457    0.984947
    4.000000    0.847277    0.884933    1.150980
    4.100000    0.995724    1.040663    1.240904
    4.200000    1.112966    1.263870    1.341312
    4.300000    1.547273    1.379442    1.521775
    4.400000    1.879568    1.588101    1.737795
    4.500000    2.022091    1.891374    2.129007
    4.600000    2.068355    2.235424    2.293768
    4.700000    2.209987    2.524432    2.562506
    4.800000    2.650926    2.789915    3.315128
    4.900000    3.040397    3.137312    4.351596
    5.000000    3.203896    3.694390    4.447018
    5.100000    3.348831    4.367257    4.437159
    5.200000    3.826453    5.058012    4.884392
    5.300000    4.095997    5.092144    5.435489
    5.400000    3.675125    4.936844    5.402377
    5.500000    3.504503    4.709600    4.919228
    5.600000    3.669581    4.702124    4.832278
    5.700000    3.951397    4.569918    5.038537
    5.800000    3.980803    4.541582    4.531632
    5.900000    3.911108    4.269349    3.749733
    6.000000    3.455484    3.588165    3.626817
    6.100000    2.798324    2.810328    3.411921
    6.200000    2.078622    2.429005    2.569522
    6.300000    1.611996    2.163388    1.815767
    6.400000    1.304531    1.685041    1.557529
    6.500000    1.129818    1.267795    1.410147
    6.600000    1.152209    1.051050    1.230065
    6.700000    0.963861    0.842539    1.023301
    6.800000    0.659289    0.686421    0.842283
    6.900000    0.543685    0.778013    0.744707
    7.000000    0.601244    0.867184    0.629440
```

### At 300 K, pattern 1, reversed

The least gap on the mesh is 2.3384 eV. VASP printed these diagonal components:

```
  frequency dependent IMAGINARY DIELECTRIC FUNCTION (independent particle, no local field effects) density-density
     E(ev)      X         Y         Z
    2.000000    0.000000    0.000000    0.000000
    2.100000    0.000002    0.000002    0.000015
    2.200000    0.000107    0.000162    0.000719
    2.300000    0.000929    0.001985    0.005455
    2.400000    0.002336    0.004478    0.008002
    2.500000    0.022386    0.009805    0.019145
    2.600000    0.106271    0.039132    0.074387
    2.700000    0.202121    0.059851    0.116220
    2.800000    0.232790    0.071544    0.168694
    2.900000    0.125885    0.052382    0.185355
    3.000000    0.129876    0.054467    0.270166
    3.100000    0.174266    0.076452    0.289067
    3.200000    0.184061    0.086539    0.210723
    3.300000    0.231962    0.154928    0.290490
    3.400000    0.263553    0.256940    0.451741
    3.500000    0.296272    0.303362    0.583606
    3.600000    0.308435    0.322850    0.655461
    3.700000    0.390394    0.355093    0.684878
    3.800000    0.390585    0.414568    0.770468
    3.900000    0.431558    0.515622    0.816279
    4.000000    0.547606    0.663696    0.901407
    4.100000    0.600824    0.810828    1.245464
    4.200000    0.687556    0.895008    1.520318
    4.300000    0.916670    1.032520    1.624424
    4.400000    1.121023    1.289560    1.717014
    4.500000    1.326191    1.592315    1.786692
    4.600000    1.806127    1.978968    2.064188
    4.700000    2.169186    2.349048    2.651036
    4.800000    2.349673    2.583706    3.112759
    4.900000    2.469745    2.734679    3.369434
    5.000000    2.689300    2.989455    4.014455
    5.100000    3.188783    3.498809    4.759891
    5.200000    3.727902    4.058060    5.184234
    5.300000    4.037993    4.775188    5.660677
    5.400000    4.331334    5.590083    6.242329
    5.500000    4.342496    5.689435    5.825291
    5.600000    3.799161    5.321973    5.512511
    5.700000    3.134311    5.168023    5.266586
    5.800000    2.844298    5.327074    4.567670
    5.900000    2.462999    4.936497    3.742908
    6.000000    2.144897    4.097978    3.207430
    6.100000    1.918139    3.609822    2.988843
    6.200000    1.853304    3.146682    2.706464
    6.300000    1.650892    2.427361    2.330524
    6.400000    1.493059    1.982560    2.114625
    6.500000    1.399290    1.748652    1.931497
    6.600000    1.269774    1.568736    1.584239
    6.700000    1.168111    1.356316    1.245286
    6.800000    0.937301    1.135339    1.030408
    6.900000    0.739216    0.887874    0.903933
    7.000000    0.679173    0.818642    0.832264
```

### At 300 K, pattern 2, forward

The least gap on the mesh is 2.3973 eV. VASP printed these diagonal components:

```
  frequency dependent IMAGINARY DIELECTRIC FUNCTION (independent particle, no local field effects) density-density
     E(ev)      X         Y         Z
    2.000000    0.000000    0.000000    0.000000
    2.100000    0.000000    0.000000    0.000001
    2.200000    0.000028    0.000045    0.000150
    2.300000    0.000718    0.001608    0.003385
    2.400000    0.003309    0.009089    0.013004
    2.500000    0.006402    0.013470    0.020427
    2.600000    0.015653    0.027444    0.040278
    2.700000    0.033972    0.037366    0.078118
    2.800000    0.087550    0.050355    0.176435
    2.900000    0.118381    0.059913    0.219171
    3.000000    0.111699    0.069311    0.246785
    3.100000    0.161855    0.105192    0.311962
    3.200000    0.238921    0.165311    0.368254
    3.300000    0.281399    0.224151    0.422705
    3.400000    0.337599    0.296662    0.463876
    3.500000    0.353795    0.356112    0.416069
    3.600000    0.365432    0.415430    0.448249
    3.700000    0.433348    0.507914    0.614588
    3.800000    0.505220    0.590638    0.701955
    3.900000    0.565425    0.729700    0.740481
    4.000000    0.657552    0.944390    0.920602
    4.100000    0.793445    1.205831    1.114075
    4.200000    1.114034    1.453933    1.224676
    4.300000    1.605216    1.868223    1.449608
    4.400000    1.880551    2.270568    1.777242
    4.500000    2.043194    2.456380    2.093409
    4.600000    2.393480    2.732005    2.606580
    4.700000    2.663551    3.039428    3.150864
    4.800000    2.817132    3.329456    3.567515
    4.900000    3.135379    3.826071    4.106043
    5.000000    3.247135    4.426186    4.249818
    5.100000    3.047113    4.850126    4.224075
    5.200000    2.940942    4.601317    4.445073
    5.300000    2.969007    4.181941    4.363493
    5.400000    3.124528    4.305049    4.493073
    5.500000    3.138356    4.195121    4.934894
    5.600000    2.801342    3.886862    4.893905
    5.700000    2.670827    4.189282    4.418175
    5.800000    2.916831    4.634555    4.301207
    5.900000    2.769071    4.593838    4.191644
    6.000000    2.404552    3.962291    3.960134
    6.100000    1.947624    3.124581    3.298147
    6.200000    1.658982    2.551724    2.642003
    6.300000    1.605306    2.115691    2.327981
    6.400000    1.502316    1.809367    2.080934
    6.500000    1.316880    1.517800    1.805182
    6.600000    1.232097    1.398851    1.614955
    6.700000    1.113024    1.248516    1.359887
    6.800000    0.972036    1.182827    1.093209
    6.900000    0.930965    1.350915    0.999736
    7.000000    0.689982    1.352246    0.951440
```

### At 300 K, pattern 2, reversed

The least gap on the mesh is 2.5179 eV. VASP printed these diagonal components:

```
  frequency dependent IMAGINARY DIELECTRIC FUNCTION (independent particle, no local field effects) density-density
     E(ev)      X         Y         Z
    2.000000    0.000000    0.000000    0.000000
    2.100000    0.000000    0.000000    0.000000
    2.200000    0.000000    0.000000    0.000001
    2.300000    0.000063    0.000006    0.000148
    2.400000    0.002173    0.000281    0.005247
    2.500000    0.015089    0.002908    0.033360
    2.600000    0.053684    0.012738    0.072052
    2.700000    0.158881    0.033641    0.123752
    2.800000    0.224635    0.045597    0.170680
    2.900000    0.178147    0.052335    0.205711
    3.000000    0.129638    0.076561    0.230311
    3.100000    0.111765    0.101678    0.260941
    3.200000    0.156826    0.114020    0.324648
    3.300000    0.216101    0.148253    0.355834
    3.400000    0.243250    0.211541    0.420314
    3.500000    0.276122    0.368769    0.612144
    3.600000    0.391286    0.491798    0.641526
    3.700000    0.463496    0.474733    0.660253
    3.800000    0.504672    0.520673    0.714725
    3.900000    0.541282    0.581221    0.952007
    4.000000    0.634702    0.658675    1.142187
    4.100000    0.715314    0.748521    1.252414
    4.200000    0.912544    1.056387    1.512944
    4.300000    1.256823    1.534414    1.766231
    4.400000    1.521285    1.942619    2.067636
    4.500000    1.654262    2.370702    2.572895
    4.600000    2.052020    2.791445    3.049185
    4.700000    2.476727    3.591359    3.640235
    4.800000    2.967790    4.192642    4.114276
    4.900000    3.541317    4.194932    4.280442
    5.000000    3.930997    4.364747    4.599563
    5.100000    4.230502    4.995894    5.111330
    5.200000    4.552504    5.288860    5.421248
    5.300000    4.660571    5.025938    5.396985
    5.400000    4.536391    4.628345    5.212917
    5.500000    4.436153    4.342515    5.165574
    5.600000    4.524369    4.151059    5.215196
    5.700000    4.418107    3.834388    4.783668
    5.800000    3.561079    3.316415    4.179240
    5.900000    2.681967    2.608638    3.834235
    6.000000    2.219384    2.163384    3.155680
    6.100000    1.829601    1.979516    2.531256
    6.200000    1.642532    1.942083    2.280725
    6.300000    1.482945    1.796274    2.037839
    6.400000    1.249207    1.600166    1.746373
    6.500000    1.111201    1.438321    1.581423
    6.600000    1.063620    1.150075    1.463231
    6.700000    1.050700    0.922791    1.333692
    6.800000    0.959160    0.833719    1.120255
    6.900000    0.913648    0.715679    1.111729
    7.000000    0.864111    0.655221    1.005702
```

### The onset and the weight

VASP's data file has the same curves more finely. Averaged over the three directions, over steps of 0.02 eV, and over each pair of arrangements, they are:

```
E (eV), at rest, pattern 1, pattern 2
2.06 0.0000 0.0001 0.0000
2.08 0.0000 0.0001 0.0000
2.10 0.0000 0.0002 0.0000
2.12 0.0000 0.0004 0.0000
2.14 0.0000 0.0007 0.0000
2.16 0.0000 0.0011 0.0000
2.18 0.0000 0.0016 0.0000
2.20 0.0000 0.0022 0.0000
2.22 0.0000 0.0029 0.0001
2.24 0.0000 0.0036 0.0002
2.26 0.0000 0.0042 0.0003
2.28 0.0000 0.0048 0.0006
2.30 0.0000 0.0053 0.0010
2.32 0.0000 0.0058 0.0016
2.34 0.0000 0.0063 0.0023
2.36 0.0000 0.0072 0.0032
2.38 0.0000 0.0087 0.0043
2.40 0.0000 0.0113 0.0055
2.42 0.0000 0.0155 0.0069
2.44 0.0000 0.0214 0.0085
2.46 0.0000 0.0291 0.0104
2.48 0.0000 0.0382 0.0126
2.50 0.0000 0.0479 0.0153
2.52 0.0000 0.0574 0.0185
2.54 0.0000 0.0656 0.0222
2.56 0.0000 0.0720 0.0265
2.58 0.0000 0.0763 0.0315
2.60 0.0000 0.0788 0.0370
2.62 0.0000 0.0805 0.0433
2.64 0.0000 0.0823 0.0505
2.66 0.0000 0.0853 0.0586
2.68 0.0000 0.0902 0.0677
2.70 0.0000 0.0973 0.0777
2.72 0.0000 0.1062 0.0882
2.74 0.0000 0.1161 0.0987
2.76 0.0000 0.1255 0.1089
2.78 0.0000 0.1334 0.1180
2.80 0.0000 0.1387 0.1258
2.82 0.0001 0.1412 0.1318
2.84 0.0002 0.1412 0.1359
2.86 0.0005 0.1396 0.1382
2.88 0.0011 0.1373 0.1390
2.90 0.0023 0.1355 0.1389
2.92 0.0043 0.1353 0.1385
2.94 0.0076 0.1373 0.1384
2.96 0.0126 0.1419 0.1392
2.98 0.0195 0.1491 0.1411
3.00 0.0282 0.1586 0.1441
3.02 0.0384 0.1697 0.1483
3.04 0.0492 0.1814 0.1535
3.06 0.0594 0.1922 0.1597
3.08 0.0676 0.2011 0.1671
3.10 0.0727 0.2072 0.1756
3.12 0.0740 0.2101 0.1853
3.14 0.0716 0.2108 0.1957
3.16 0.0659 0.2105 0.2066
3.18 0.0584 0.2112 0.2175
3.20 0.0510 0.2146 0.2280
3.22 0.0457 0.2221 0.2379
3.24 0.0445 0.2339 0.2474
3.26 0.0490 0.2494 0.2566
3.28 0.0598 0.2671 0.2656
3.30 0.0768 0.2853 0.2748
3.32 0.0986 0.3024 0.2843
3.34 0.1229 0.3174 0.2944
3.36 0.1470 0.3300 0.3052
3.38 0.1684 0.3403 0.3167
3.40 0.1854 0.3489 0.3289
3.42 0.1976 0.3567 0.3419
3.44 0.2060 0.3644 0.3555
3.46 0.2128 0.3727 0.3695
3.48 0.2197 0.3820 0.3835
3.50 0.2281 0.3923 0.3971
3.52 0.2378 0.4030 0.4101
3.54 0.2472 0.4136 0.4225
3.56 0.2543 0.4239 0.4345
3.58 0.2572 0.4341 0.4466
3.60 0.2555 0.4447 0.4590
3.62 0.2501 0.4568 0.4720
3.64 0.2436 0.4713 0.4854
3.66 0.2394 0.4885 0.4991
3.68 0.2403 0.5080 0.5126
3.70 0.2482 0.5291 0.5257
3.72 0.2634 0.5506 0.5383
3.74 0.2845 0.5716 0.5507
3.76 0.3093 0.5916 0.5631
3.78 0.3350 0.6105 0.5760
3.80 0.3591 0.6286 0.5897
3.82 0.3792 0.6460 0.6046
3.84 0.3939 0.6629 0.6212
3.86 0.4021 0.6799 0.6399
3.88 0.4038 0.6971 0.6612
3.90 0.4002 0.7151 0.6852
3.92 0.3940 0.7345 0.7117
3.94 0.3896 0.7558 0.7401
3.96 0.3926 0.7792 0.7693
3.98 0.4083 0.8049 0.7982
4.00 0.4409 0.8328 0.8263
4.02 0.4915 0.8624 0.8534
4.04 0.5575 0.8935 0.8802
4.06 0.6324 0.9253 0.9080
4.08 0.7072 0.9574 0.9382
4.10 0.7720 0.9890 0.9719
4.12 0.8187 1.0197 1.0099
4.14 0.8427 1.0494 1.0527
4.16 0.8444 1.0782 1.1005
4.18 0.8285 1.1069 1.1538
4.20 0.8021 1.1370 1.2128
4.22 0.7730 1.1698 1.2778
4.24 0.7471 1.2063 1.3484
4.26 0.7279 1.2469 1.4238
4.28 0.7160 1.2909 1.5018
4.30 0.7105 1.3371 1.5799
4.32 0.7095 1.3836 1.6556
4.34 0.7109 1.4292 1.7266
4.36 0.7126 1.4729 1.7922
4.38 0.7131 1.5147 1.8529
4.40 0.7115 1.5555 1.9099
4.42 0.7081 1.5968 1.9651
4.44 0.7044 1.6402 2.0204
4.46 0.7030 1.6870 2.0770
4.48 0.7066 1.7375 2.1361
4.50 0.7174 1.7914 2.1988
4.52 0.7362 1.8473 2.2663
4.54 0.7622 1.9039 2.3401
4.56 0.7932 1.9605 2.4211
4.58 0.8266 2.0171 2.5095
4.60 0.8597 2.0746 2.6044
4.62 0.8911 2.1344 2.7036
4.64 0.9205 2.1975 2.8045
4.66 0.9498 2.2648 2.9044
4.68 0.9822 2.3362 3.0011
4.70 1.0224 2.4112 3.0934
4.72 1.0752 2.4886 3.1810
4.74 1.1437 2.5670 3.2645
4.76 1.2280 2.6454 3.3447
4.78 1.3244 2.7231 3.4223
4.80 1.4263 2.8003 3.4980
4.82 1.5261 2.8775 3.5720
4.84 1.6180 2.9549 3.6442
4.86 1.7003 3.0325 3.7143
4.88 1.7759 3.1092 3.7821
4.90 1.8509 3.1836 3.8472
4.92 1.9326 3.2544 3.9094
4.94 2.0262 3.3208 3.9689
4.96 2.1335 3.3835 4.0259
4.98 2.2519 3.4444 4.0814
5.00 2.3759 3.5067 4.1364
5.02 2.4986 3.5739 4.1918
5.04 2.6146 3.6491 4.2478
5.06 2.7216 3.7343 4.3037
5.08 2.8210 3.8298 4.3583
5.10 2.9165 3.9338 4.4095
5.12 3.0132 4.0431 4.4551
5.14 3.1153 4.1534 4.4929
5.16 3.2261 4.2607 4.5208
5.18 3.3478 4.3619 4.5371
5.20 3.4820 4.4561 4.5409
5.22 3.6297 4.5436 4.5327
5.24 3.7907 4.6260 4.5144
5.26 3.9620 4.7044 4.4891
5.28 4.1376 4.7792 4.4607
5.30 4.3084 4.8491 4.4333
5.32 4.4647 4.9120 4.4104
5.34 4.5985 4.9646 4.3943
5.36 4.7073 5.0035 4.3854
5.38 4.7948 5.0254 4.3825
5.40 4.8704 5.0285 4.3834
5.42 4.9462 5.0129 4.3853
5.44 5.0339 4.9808 4.3859
5.46 5.1427 4.9363 4.3836
5.48 5.2786 4.8849 4.3779
5.50 5.4449 4.8320 4.3685
5.52 5.6421 4.7820 4.3550
5.54 5.8667 4.7377 4.3365
5.56 6.1096 4.6998 4.3121
5.58 6.3560 4.6677 4.2815
5.60 6.5868 4.6398 4.2452
5.62 6.7831 4.6145 4.2049
5.64 6.9314 4.5907 4.1635
5.66 7.0267 4.5678 4.1234
5.68 7.0737 4.5451 4.0866
5.70 7.0832 4.5213 4.0524
5.72 7.0673 4.4941 4.0187
5.74 7.0346 4.4607 3.9815
5.76 6.9877 4.4181 3.9369
5.78 6.9243 4.3642 3.8823
5.80 6.8402 4.2981 3.8177
5.82 6.7319 4.2208 3.7457
5.84 6.5995 4.1342 3.6702
5.86 6.4460 4.0412 3.5945
5.88 6.2755 3.9443 3.5203
5.90 6.0912 3.8454 3.4464
5.92 5.8941 3.7457 3.3696
5.94 5.6833 3.6460 3.2861
5.96 5.4577 3.5468 3.1927
5.98 5.2186 3.4490 3.0891
6.00 4.9703 3.3537 2.9773
6.02 4.7199 3.2617 2.8618
6.04 4.4751 3.1735 2.7477
6.06 4.2415 3.0886 2.6397
6.08 4.0208 3.0057 2.5410
6.10 3.8111 2.9228 2.4524
6.12 3.6082 2.8379 2.3732
6.14 3.4090 2.7496 2.3018
6.16 3.2134 2.6574 2.2364
6.18 3.0255 2.5618 2.1760
6.20 2.8518 2.4639 2.1199
6.22 2.6985 2.3655 2.0683
6.24 2.5686 2.2685 2.0208
6.26 2.4607 2.1743 1.9768
6.28 2.3704 2.0845 1.9352
6.30 2.2918 2.0004 1.8943
6.32 2.2208 1.9233 1.8525
6.34 2.1556 1.8539 1.8087
6.36 2.0974 1.7925 1.7623
6.38 2.0478 1.7383 1.7138
6.40 2.0074 1.6898 1.6648
6.42 1.9742 1.6453 1.6170
6.44 1.9442 1.6029 1.5722
6.46 1.9123 1.5615 1.5315
6.48 1.8740 1.5209 1.4949
6.50 1.8273 1.4813 1.4620
6.52 1.7724 1.4436 1.4316
6.54 1.7115 1.4081 1.4028
6.56 1.6479 1.3747 1.3749
6.58 1.5844 1.3422 1.3476
6.60 1.5229 1.3092 1.3205
6.62 1.4639 1.2739 1.2932
6.64 1.4067 1.2352 1.2651
6.66 1.3499 1.1928 1.2357
6.68 1.2924 1.1473 1.2044
6.70 1.2339 1.0999 1.1714
6.72 1.1751 1.0521 1.1375
6.74 1.1173 1.0053 1.1043
6.76 1.0623 0.9608 1.0735
6.78 1.0115 0.9195 1.0474
6.80 0.9654 0.8821 1.0273
6.82 0.9236 0.8493 1.0139
6.84 0.8847 0.8213 1.0068
6.86 0.8472 0.7983 1.0045
6.88 0.8093 0.7801 1.0044
6.90 0.7696 0.7665 1.0036
6.92 0.7276 0.7568 0.9992
6.94 0.6831 0.7503 0.9891
6.96 0.6369 0.7459 0.9721
6.98 0.5904 0.7422 0.9484
7.00 0.5460 0.7379 0.9196
```

Each is summed from zero, a row standing for 0.01 eV on either side, and the table gives the photon energy by which the area reaches each value. Areas are used since the mesh leaves spikes in the curve itself.

| Area under ε₂ from zero (eV) | Reached at rest by (eV) | At 300 K, pattern 1 (eV) | At 300 K, pattern 2 (eV) | Shift (meV) |
| --- | --- | --- | --- | --- |
| 0.01 | 3.147 | 2.593 | 2.708 | −496 ± 58 |
| 0.03 | 3.390 | 2.792 | 2.877 | −556 ± 42 |
| 0.1 | 3.692 | 3.205 | 3.269 | −455 ± 32 |
| 0.3 | 4.136 | 3.732 | 3.761 | −389 ± 14 |
| 1 | 4.885 | 4.432 | 4.414 | −462 ± 9 |
| 3 | 5.466 | 5.150 | 5.048 | −367 ± 51 |

The area in each window, in eV, shows how the motion changes the absorption there.

| Window (eV) | At rest | At 300 K |
| --- | --- | --- |
| 2.0 to 2.5 | 0.0000 | 0.0026 ± 0.0013 |
| 2.5 to 3.0 | 0.0012 | 0.0506 ± 0.0047 |
| 3.0 to 3.5 | 0.0514 | 0.1303 ± 0.0029 |
| 3.5 to 4.0 | 0.1585 | 0.2894 ± 0.0029 |
| 4.0 to 4.5 | 0.3586 | 0.6746 ± 0.0426 |
| 4.5 to 5.0 | 0.6661 | 1.4665 ± 0.1549 |
| 5.0 to 5.5 | 1.9467 | 2.2265 ± 0.0219 |
| 5.5 to 6.0 | 3.1984 | 2.0345 ± 0.1068 |
| 6.0 to 6.5 | 1.4280 | 1.0894 ± 0.0578 |
| 6.5 to 7.0 | 0.5675 | 0.5434 ± 0.0280 |

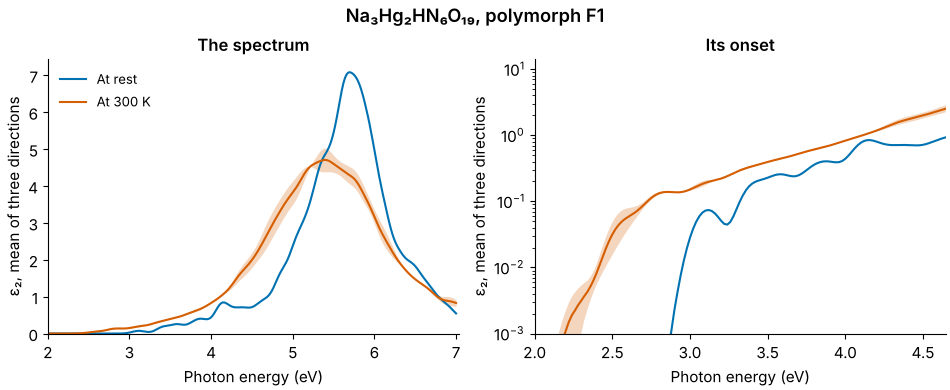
The imaginary part of the permittivity in a supercell of 124 atoms, at rest and displaced as at 300 K, on a linear and a logarithmic scale. The shading spans the two pairs of arrangements. Both curves have the same Gaussian smearing of 0.1 eV.

### Limits

The mesh's least gap at rest is 3.04 eV, against 2.99 eV at the wave vectors where the gap's shift is followed. A mesh this coarse can leave false peaks in either curve, and no finer one was tried.

The smallest areas can follow the smearing's tail and each arrangement's outermost levels, whose least gaps on the mesh are 2.25, 2.34, 2.40 and 2.52 eV. Those depend on the supercell's size, so these shifts aren't the gap's.

Electrons and holes don't interact, the gap is that of r²SCAN+rVV10, and spin–orbit coupling, thermal expansion and polar waves longer than the supercell are left out.

The bars are half the difference between two pairs of arrangements, and at least one in the last digit. They cover sampling alone, and two pairs can agree by chance.

The displacements are those of PET-MAD's harmonic phonons, and DFT's restoring work on them is 1.26 times the harmonic one.

### Wall time and hardware

VASP, r²SCAN+rVV10, self-consistent density and optical spectrum of a supercell of 124 atoms: a median of 40 min of wall time each (7 to 44 over 5 runs, to the nearest minute), on 60 virtual x86-64 CPUs of shared hosts, with one rank on each or on every other one
